# Ion migration: Ti2Si3Se9O, polymorph F1

The nominal charges in Ti2Si3Se9O are Ti +4, Si +4, Se -2 and O -2.

Barriers to a vacancy's hops by the climbing-image nudged elastic band, in a learned interatomic potential that is given the cell's charge. It asks whether any ion moves easily enough to conduct. Only single vacancies are followed. Interstitials, the cost of making a vacancy, its trapping by dopants, grain boundaries and electronic conduction are left out, and the nuclei are classical. No run with vacancies was made. No barrier was checked in DFT.

Polymorph F1 has several orderings. Only F1-1 was run, and it stands for orderings that have 100% of the weight at 300 K. No run is long enough for the orderings to come to equilibrium, so each keeps the one that it began with unless atoms are seen to move.

## The cell

The hops below are between the numbered atoms of the cell as the potential relaxed it.

Relaxed again in the learned potential, the cell has 30 atoms, with a = 3.521, b = 7.244 and c = 28.280 Å, α = 85.9°, β = 93.6° and γ = 104.1°. Its volume is 23.239 Å³ per atom, 2.9% less than in r²SCAN+rVV10. This is the smallest cell with its shortest edges, and all directions below refer to it.

| Atom | Element | x | y | z |
| --- | --- | --- | --- | --- |
| 1 | O | 0.2134 | 0.0468 | 0.3799 |
| 2 | O | 0.2360 | 0.1796 | 0.2923 |
| 3 | Si | 0.4556 | 0.3866 | 0.5247 |
| 4 | Si | 0.3246 | 0.2411 | 0.4080 |
| 5 | Si | 0.1544 | 0.9837 | 0.3250 |
| 6 | Si | 0.2527 | 0.2685 | 0.2370 |
| 7 | Si | 0.8157 | 0.7016 | 0.9297 |
| 8 | Si | 0.6193 | 0.4155 | 0.8231 |
| 9 | Ti | 0.1178 | 0.1292 | 0.1064 |
| 10 | Ti | 0.4644 | 0.9078 | 0.0210 |
| 11 | Ti | 0.7416 | 0.7787 | 0.7045 |
| 12 | Ti | 0.0947 | 0.5732 | 0.6162 |
| 13 | Se | 0.0546 | 0.5974 | 0.5118 |
| 14 | Se | 0.3023 | 0.1198 | 0.4848 |
| 15 | Se | 0.9118 | 0.4355 | 0.3882 |
| 16 | Se | 0.5511 | 0.7905 | 0.3117 |
| 17 | Se | 0.8519 | 0.4757 | 0.2282 |
| 18 | Se | 0.1033 | 0.0140 | 0.1926 |
| 19 | Se | 0.7368 | 0.3644 | 0.1092 |
| 20 | Se | 0.4705 | 0.8377 | 0.1034 |
| 21 | Se | 0.0839 | 0.1560 | 0.0119 |
| 22 | Se | 0.8228 | 0.6366 | 0.0090 |
| 23 | Se | 0.4079 | 0.9047 | 0.9111 |
| 24 | Se | 0.6558 | 0.4072 | 0.9045 |
| 25 | Se | 0.7556 | 0.7178 | 0.7935 |
| 26 | Se | 0.0142 | 0.2244 | 0.8041 |
| 27 | Se | 0.3618 | 0.0174 | 0.7062 |
| 28 | Se | 0.0974 | 0.4963 | 0.6985 |
| 29 | Se | 0.7156 | 0.8218 | 0.6094 |
| 30 | Se | 0.4501 | 0.2978 | 0.6024 |

## Hops of an O vacancy

Taking out one O ion leaves a cell of charge +2, by the nominal charges, and that was given to the potential. The box was 4×2×1 cells, with 240 sites and a width of 13.6 Å. All energies are differences at one charge. In Cm the cell's 2 O sites are of 2 kinds, with 4 distinct hops of up to 6.5 Å. All were calculated. A longer hop, or a way through another element's sites, can be easier, so the barriers below are upper bounds in that respect.

For each hop both ends were relaxed, and a band of seven images between them was relaxed with its highest image climbing to the saddle, until no nudged force was over 0.03 eV/Å. Each band follows, with the moving ion's fractional coordinates. Energies are measured from the lowest point of all the bands, which is the vacancy's lowest form and can lie between two sites. A band can settle on a ridge or fail to converge, so those that failed, and those within 0.25 eV of the highest crossing, were tried twice more from other starts. The lowest is kept.

Hop 3 takes the ion from the site of atom 2 in cell [−1 0 0] to that of atom 2. At the highest image its neighbours are Si at 1.60, Se at 2.44, Si at 2.60, Si at 2.94, Si at 2.98, Se at 3.28 Å.

| Path (Å) | x | y | z | Energy (eV) |
| --- | --- | --- | --- | --- |
| 0.00 | -0.807 | 0.176 | 0.294 | 0.000 |
| 0.95 | -0.701 | 0.195 | 0.293 | 0.162 |
| 1.89 | -0.502 | 0.260 | 0.289 | 3.404 |
| 2.84 | -0.392 | 0.337 | 0.272 | 3.617 |
| 3.77 | -0.335 | 0.322 | 0.277 | 4.062 |
| 5.14 | -0.287 | 0.280 | 0.263 | 3.339 |
| 6.49 | -0.048 | 0.211 | 0.278 | 2.392 |
| 7.84 | 0.091 | 0.191 | 0.285 | 0.608 |
| 9.19 | 0.278 | 0.176 | 0.294 | 0.001 |

A hop's forward barrier is its saddle less its start, and its backward one the saddle less its end. The last column is the furthest that any other atom ends from where it began, which is large when the hop rearranges its surroundings.

| Hop | Length (Å) | Start (eV) | Saddle (eV) | End (eV) | Forward (eV) | Back (eV) | Steps | Others move (Å) |
| --- | --- | --- | --- | --- | --- | --- | --- | --- |
| 1 | 2.59 | did not converge |  |  |  |  |  |  |
| 2 | 3.52 | did not converge |  |  |  |  |  |  |
| 3 | 3.52 | 0.000 | 4.062 | 0.001 | 4.062 | 4.061 | 202 | 0.48 |
| 4 | 4.37 | did not converge |  |  |  |  |  |  |

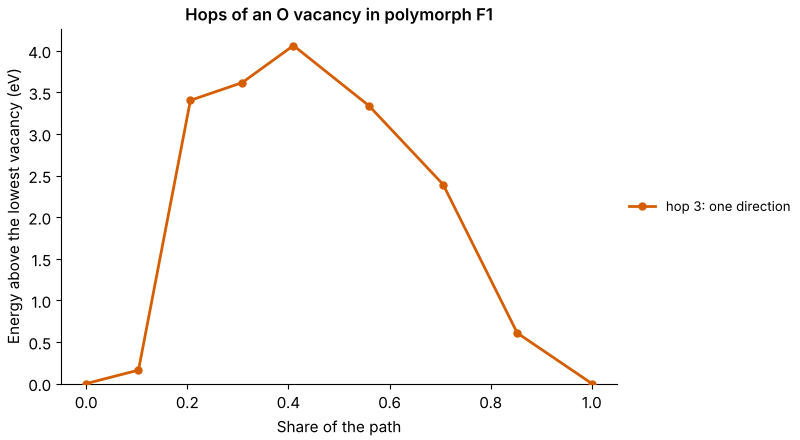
The energy along 1 hop of an O vacancy in polymorph F1, with a point for each image of the band.

The ends also give a vacancy's energy on each kind of site. Where the lowest and highest differ, the vacancy can relax in more than one way.

| Atoms | Lowest end (eV) | Highest end (eV) |
| --- | --- | --- |
| 2 | 0.000 | 0.001 |

An easy hop may only rattle a vacancy between two sites. So the hops and their copies under the symmetry were added in order of their saddles, until they joined a site to its own image in another cell. That saddle, measured from the lowest vacancy, is the barrier to crossing the crystal.

| Crosses | Barrier (eV) | Set by hop |
| --- | --- | --- |
| along [1 0 0] | 4.062 | 3 |

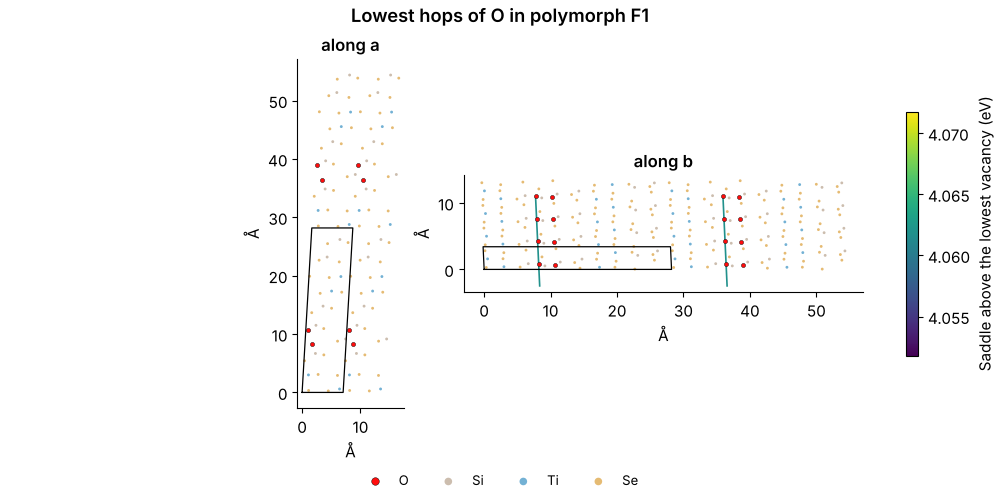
The O sites of polymorph F1 (outlined) and the hops between them whose saddles lie at most 4.06 eV above the lowest vacancy, drawn as straight lines and coloured by that height. They cross the crystal along [1 0 0]. The black outline is the smallest cell (a, b, c = 3.52, 7.24, 28.28 Å; α, β, γ = 86°, 94°, 104°), whose axes needn't be the conventional cell's. Hops that overlap in projection may lie at different depths.

An O vacancy crosses the crystal along [1 0 0] over 4.06 eV. No chain of the hops tried crosses it in another direction. Of the 4 bands, 3 did not converge and are left out, so an easier way may exist.

With no vacancies put in, no diffusion of O through the framework was resolved in 40 ps at up to 1525 K.

## Hops of an Se vacancy

Taking out one Se ion leaves a cell of charge +2, by the nominal charges, and that was given to the potential. The box was 4×2×1 cells, with 240 sites and a width of 13.6 Å. All energies are differences at one charge. In Cm the cell's 18 Se sites are of 18 kinds, with 173 distinct hops of up to 6.5 Å. The shortest, and any others needed to join the sites, were calculated, 49 in all. A longer hop, or a way through another element's sites, can be easier, so the barriers below are upper bounds in that respect.

For each hop both ends were relaxed, and a band of seven images between them was relaxed with its highest image climbing to the saddle, until no nudged force was over 0.03 eV/Å. Each band follows, with the moving ion's fractional coordinates. Energies are measured from the lowest point of all the bands, which is the vacancy's lowest form and can lie between two sites. A band can settle on a ridge or fail to converge, so those that failed, and those within 0.25 eV of the highest crossing, were tried twice more from other starts. The lowest is kept.

Hop 2 takes the ion from the site of atom 20 in cell [0 −1 0] to that of atom 18. At the highest image its neighbours are Se at 2.42, Ti at 2.57, Se at 3.21, Si at 3.32, Se at 3.50, Ti at 3.55 Å. The tries that converged had saddles at 2.501 and 2.503 eV.

| Path (Å) | x | y | z | Energy (eV) |
| --- | --- | --- | --- | --- |
| 0.00 | 0.448 | -0.153 | 0.102 | 0.963 |
| 0.75 | 0.464 | -0.132 | 0.107 | 1.076 |
| 1.49 | 0.469 | -0.103 | 0.127 | 2.240 |
| 2.25 | 0.457 | -0.084 | 0.149 | 2.406 |
| 3.01 | 0.363 | -0.056 | 0.167 | 2.501 |
| 3.55 | 0.324 | -0.018 | 0.178 | 1.842 |
| 4.09 | 0.235 | 0.012 | 0.185 | 1.207 |
| 4.64 | 0.138 | 0.016 | 0.188 | 0.941 |
| 5.21 | 0.104 | 0.016 | 0.191 | 0.914 |

Hop 4 takes the ion from the site of atom 24 in cell [0 0 −1] to that of atom 22. At the highest image its neighbours are Si at 2.13, Se at 3.30, Se at 3.30, Se at 3.69, Se at 3.69, Si at 3.75 Å.

| Path (Å) | x | y | z | Energy (eV) |
| --- | --- | --- | --- | --- |
| 0.00 | 0.674 | 0.431 | -0.085 | 0.836 |
| 1.42 | 0.659 | 0.416 | -0.093 | 1.681 |
| 2.86 | 0.665 | 0.418 | -0.084 | 0.552 |
| 4.31 | 0.719 | 0.484 | -0.045 | 1.890 |
| 5.29 | 0.770 | 0.564 | -0.023 | 1.461 |
| 6.27 | 0.809 | 0.621 | -0.003 | 1.026 |
| 7.25 | 0.817 | 0.632 | 0.001 | 1.352 |
| 8.22 | 0.815 | 0.629 | 0.000 | 0.804 |
| 9.20 | 0.804 | 0.610 | -0.004 | 0.389 |

Hop 6 takes the ion from the site of atom 19 in cell [0 0 0] to that of atom 17. At the highest image its neighbours are Si at 2.29, Ti at 2.70, Si at 3.41, Se at 3.46, O at 3.48, Se at 3.58 Å. The tries that converged had saddles at 1.586 and 1.575 eV.

| Path (Å) | x | y | z | Energy (eV) |
| --- | --- | --- | --- | --- |
| 0.00 | 0.685 | 0.367 | 0.107 | 0.840 |
| 1.86 | 0.615 | 0.365 | 0.108 | 0.832 |
| 3.75 | 0.563 | 0.342 | 0.142 | 0.796 |
| 5.56 | 0.583 | 0.348 | 0.151 | 0.862 |
| 7.34 | 0.636 | 0.355 | 0.165 | 1.575 |
| 8.09 | 0.741 | 0.366 | 0.180 | 0.975 |
| 8.83 | 0.802 | 0.408 | 0.195 | 0.328 |
| 9.58 | 0.831 | 0.449 | 0.209 | 0.059 |
| 10.32 | 0.846 | 0.470 | 0.221 | 0.000 |

Hop 7 takes the ion from the site of atom 15 in cell [−1 0 0] to that of atom 15. At the highest image its neighbours are Si at 2.08, O at 3.30, Se at 3.33, Si at 3.70, O at 3.74, Se at 3.75 Å.

| Path (Å) | x | y | z | Energy (eV) |
| --- | --- | --- | --- | --- |
| 0.00 | -0.008 | 0.432 | 0.390 | 1.649 |
| 0.59 | 0.051 | 0.440 | 0.393 | 1.730 |
| 1.17 | 0.196 | 0.467 | 0.395 | 2.586 |
| 1.77 | 0.341 | 0.492 | 0.396 | 3.790 |
| 2.36 | 0.453 | 0.497 | 0.396 | 4.196 |
| 2.95 | 0.558 | 0.489 | 0.396 | 3.572 |
| 3.54 | 0.679 | 0.462 | 0.395 | 2.416 |
| 4.14 | 0.795 | 0.437 | 0.392 | 1.693 |
| 4.76 | 0.831 | 0.431 | 0.390 | 1.674 |

Hop 8 takes the ion from the site of atom 19 in cell [−1 0 0] to that of atom 19. At the highest image its neighbours are Ti at 2.25, Se at 3.21, Se at 3.34, Se at 3.60, Se at 3.63, Si at 3.63 Å. The tries that converged had saddles at 0.934, 0.933 and 0.932 eV.

| Path (Å) | x | y | z | Energy (eV) |
| --- | --- | --- | --- | --- |
| 0.00 | -0.239 | 0.352 | 0.109 | 0.000 |
| 0.51 | -0.158 | 0.348 | 0.109 | 0.088 |
| 1.03 | -0.021 | 0.363 | 0.108 | 0.540 |
| 1.55 | 0.116 | 0.375 | 0.108 | 0.852 |
| 2.05 | 0.251 | 0.378 | 0.108 | 0.932 |
| 2.55 | 0.383 | 0.374 | 0.108 | 0.828 |
| 3.06 | 0.505 | 0.361 | 0.108 | 0.494 |
| 3.55 | 0.622 | 0.347 | 0.109 | 0.070 |
| 4.04 | 0.700 | 0.352 | 0.109 | 0.000 |

Hop 10 takes the ion from the site of atom 28 in cell [−1 0 0] to that of atom 28. At the highest image its neighbours are Ti at 2.42, Ti at 2.50, Ti at 3.08, Se at 3.22, Se at 3.37, Se at 3.45 Å. The tries that converged had saddles at 1.873 and 1.870 eV.

| Path (Å) | x | y | z | Energy (eV) |
| --- | --- | --- | --- | --- |
| 0.00 | -0.880 | 0.501 | 0.700 | 1.297 |
| 0.61 | -0.841 | 0.501 | 0.700 | 1.333 |
| 1.20 | -0.733 | 0.487 | 0.697 | 1.681 |
| 1.78 | -0.615 | 0.476 | 0.693 | 1.870 |
| 2.44 | -0.467 | 0.472 | 0.689 | 1.835 |
| 3.11 | -0.304 | 0.473 | 0.690 | 1.845 |
| 3.79 | -0.146 | 0.480 | 0.696 | 1.817 |
| 4.48 | 0.009 | 0.498 | 0.699 | 1.405 |
| 5.18 | 0.082 | 0.502 | 0.701 | 1.295 |

Hop 11 takes the ion from the site of atom 13 in cell [−1 0 0] to that of atom 13. At the highest image its neighbours are Si at 2.12, Se at 3.52, Se at 3.56, Se at 3.57, Se at 3.81, Se at 3.84 Å.

| Path (Å) | x | y | z | Energy (eV) |
| --- | --- | --- | --- | --- |
| 0.00 | -0.884 | 0.592 | 0.514 | 1.392 |
| 0.62 | -0.808 | 0.608 | 0.508 | 1.526 |
| 1.24 | -0.658 | 0.640 | 0.500 | 2.368 |
| 1.84 | -0.510 | 0.673 | 0.494 | 3.077 |
| 2.45 | -0.429 | 0.679 | 0.492 | 3.574 |
| 3.11 | -0.336 | 0.672 | 0.494 | 2.956 |
| 3.78 | -0.195 | 0.636 | 0.501 | 2.281 |
| 4.46 | -0.058 | 0.603 | 0.510 | 1.463 |
| 5.13 | -0.009 | 0.592 | 0.514 | 1.402 |

Hop 15 takes the ion from the site of atom 18 in cell [−1 0 0] to that of atom 18. At the highest image its neighbours are Si at 2.25, Ti at 2.51, O at 3.10, Se at 3.37, Se at 3.43, Se at 3.63 Å. The tries that converged had saddles at 0.965 and 0.966 eV.

| Path (Å) | x | y | z | Energy (eV) |
| --- | --- | --- | --- | --- |
| 0.00 | -0.860 | 0.015 | 0.193 | 0.964 |
| 0.95 | -0.811 | 0.016 | 0.193 | 0.554 |
| 1.90 | -0.650 | 0.051 | 0.195 | 0.874 |
| 2.86 | -0.463 | 0.082 | 0.204 | 0.824 |
| 3.84 | -0.360 | 0.083 | 0.208 | 0.875 |
| 4.82 | -0.260 | 0.082 | 0.205 | 0.834 |
| 5.80 | -0.107 | 0.052 | 0.195 | 0.890 |
| 6.78 | 0.019 | 0.017 | 0.193 | 0.557 |
| 7.76 | 0.072 | 0.015 | 0.193 | 0.965 |

Hop 16 takes the ion from the site of atom 20 in cell [−1 0 0] to that of atom 20. At the highest image its neighbours are Ti at 2.51, Ti at 2.59, Ti at 2.60, Se at 2.97, Se at 3.17, Se at 3.30 Å. The tries that converged had saddles at 1.888 and 1.888 eV.

| Path (Å) | x | y | z | Energy (eV) |
| --- | --- | --- | --- | --- |
| 0.00 | -0.512 | 0.845 | 0.104 | 0.914 |
| 0.59 | -0.447 | 0.841 | 0.102 | 1.004 |
| 1.18 | -0.326 | 0.826 | 0.099 | 1.473 |
| 1.77 | -0.198 | 0.822 | 0.094 | 1.841 |
| 2.37 | -0.044 | 0.823 | 0.090 | 1.888 |
| 2.94 | 0.103 | 0.821 | 0.094 | 1.849 |
| 3.51 | 0.234 | 0.825 | 0.099 | 1.516 |
| 4.08 | 0.371 | 0.838 | 0.102 | 1.045 |
| 4.65 | 0.458 | 0.843 | 0.103 | 0.915 |

Hop 17 takes the ion from the site of atom 21 in cell [−1 0 0] to that of atom 21. At the highest image its neighbours are Ti at 2.29, Ti at 3.00, Ti at 3.00, Se at 3.25, Se at 3.53, Se at 3.56 Å. The tries that converged had saddles at 2.799 and 2.798 eV.

| Path (Å) | x | y | z | Energy (eV) |
| --- | --- | --- | --- | --- |
| 0.00 | -0.905 | 0.154 | 0.009 | 1.395 |
| 0.69 | -0.842 | 0.140 | 0.013 | 1.571 |
| 1.37 | -0.742 | 0.129 | 0.017 | 2.002 |
| 2.03 | -0.583 | 0.137 | 0.020 | 2.629 |
| 2.68 | -0.419 | 0.140 | 0.023 | 2.798 |
| 3.35 | -0.257 | 0.136 | 0.020 | 2.618 |
| 4.03 | -0.108 | 0.129 | 0.016 | 1.975 |
| 4.69 | -0.003 | 0.140 | 0.013 | 1.561 |
| 5.36 | 0.069 | 0.155 | 0.009 | 1.395 |

Hop 19 takes the ion from the site of atom 23 in cell [−1 0 0] to that of atom 23. At the highest image its neighbours are Si at 2.10, Se at 3.40, Se at 3.55, Se at 3.58, Se at 3.59, Se at 3.59 Å. The tries that converged had saddles at 3.862 and 3.862 eV.

| Path (Å) | x | y | z | Energy (eV) |
| --- | --- | --- | --- | --- |
| 0.00 | -0.533 | 0.905 | 0.913 | 1.434 |
| 0.56 | -0.475 | 0.908 | 0.910 | 1.517 |
| 1.12 | -0.336 | 0.930 | 0.905 | 2.353 |
| 1.66 | -0.200 | 0.952 | 0.902 | 3.429 |
| 2.20 | -0.078 | 0.959 | 0.902 | 3.862 |
| 2.78 | 0.040 | 0.953 | 0.902 | 3.364 |
| 3.34 | 0.165 | 0.929 | 0.905 | 2.294 |
| 3.90 | 0.290 | 0.908 | 0.910 | 1.517 |
| 4.45 | 0.351 | 0.904 | 0.913 | 1.432 |

Hop 21 takes the ion from the site of atom 26 in cell [−1 0 0] to that of atom 26. At the highest image its neighbours are Si at 2.22, Se at 2.95, Se at 3.36, Se at 3.48, Se at 3.50, Si at 3.76 Å.

| Path (Å) | x | y | z | Energy (eV) |
| --- | --- | --- | --- | --- |
| 0.00 | -0.910 | 0.230 | 0.803 | 1.276 |
| 1.12 | -0.973 | 0.225 | 0.803 | 1.656 |
| 2.26 | -0.959 | 0.225 | 0.802 | 1.010 |
| 3.40 | -0.903 | 0.224 | 0.798 | 0.946 |
| 4.54 | -0.793 | 0.156 | 0.788 | 1.623 |
| 5.68 | -0.522 | 0.132 | 0.794 | 1.237 |
| 6.82 | -0.376 | 0.165 | 0.791 | 1.421 |
| 7.95 | -0.295 | 0.197 | 0.795 | 2.068 |
| 9.20 | -0.054 | 0.230 | 0.803 | 1.255 |

Hop 22 takes the ion from the site of atom 27 in cell [−1 0 0] to that of atom 27. At the highest image its neighbours are Ti at 2.26, Se at 3.08, Se at 3.30, Se at 3.32, Se at 3.39, Se at 3.65 Å. The tries that converged had saddles at 1.217 and 1.195 eV.

| Path (Å) | x | y | z | Energy (eV) |
| --- | --- | --- | --- | --- |
| 0.00 | -0.625 | 0.007 | 0.707 | 0.221 |
| 0.72 | -0.513 | 0.006 | 0.705 | 0.416 |
| 1.44 | -0.329 | 0.028 | 0.703 | 1.046 |
| 2.16 | -0.133 | 0.036 | 0.700 | 1.195 |
| 2.56 | -0.026 | 0.034 | 0.701 | 1.157 |
| 2.95 | 0.076 | 0.027 | 0.703 | 1.015 |
| 3.36 | 0.168 | 0.016 | 0.704 | 0.690 |
| 3.79 | 0.265 | 0.002 | 0.705 | 0.276 |
| 4.22 | 0.337 | 0.005 | 0.707 | 0.194 |

Hop 23 takes the ion from the site of atom 29 in cell [−1 0 0] to that of atom 29. At the highest image its neighbours are Ti at 2.26, Se at 3.21, Se at 3.28, Ti at 3.35, Ti at 3.36, Se at 3.47 Å. The tries that converged had saddles at 3.331 and 3.331 eV.

| Path (Å) | x | y | z | Energy (eV) |
| --- | --- | --- | --- | --- |
| 0.00 | -0.277 | 0.822 | 0.608 | 1.634 |
| 0.55 | -0.196 | 0.818 | 0.610 | 1.763 |
| 1.10 | -0.058 | 0.833 | 0.612 | 2.404 |
| 1.64 | 0.084 | 0.845 | 0.611 | 3.042 |
| 2.19 | 0.228 | 0.849 | 0.611 | 3.331 |
| 2.73 | 0.366 | 0.845 | 0.611 | 3.063 |
| 3.28 | 0.499 | 0.833 | 0.612 | 2.425 |
| 3.82 | 0.622 | 0.818 | 0.610 | 1.774 |
| 4.37 | 0.704 | 0.822 | 0.608 | 1.635 |

Hop 24 takes the ion from the site of atom 30 in cell [−1 0 0] to that of atom 30. At the highest image its neighbours are Si at 2.41, Si at 2.42, Ti at 2.52, Se at 3.25, Se at 3.25, Se at 3.39 Å. The tries that converged had saddles at 3.093 and 3.089 eV.

| Path (Å) | x | y | z | Energy (eV) |
| --- | --- | --- | --- | --- |
| 0.00 | -0.512 | 0.299 | 0.602 | 0.945 |
| 0.61 | -0.447 | 0.296 | 0.602 | 1.008 |
| 1.21 | -0.321 | 0.274 | 0.600 | 1.467 |
| 1.80 | -0.184 | 0.263 | 0.595 | 2.196 |
| 2.38 | -0.057 | 0.266 | 0.593 | 3.089 |
| 2.91 | 0.059 | 0.264 | 0.595 | 2.247 |
| 3.44 | 0.192 | 0.274 | 0.599 | 1.516 |
| 3.96 | 0.324 | 0.293 | 0.602 | 1.061 |
| 4.47 | 0.411 | 0.298 | 0.602 | 0.945 |

Hop 25 takes the ion from the site of atom 24 in cell [0 1 0] to that of atom 23. At the highest image its neighbours are Si at 2.19, Si at 3.10, Se at 3.29, Se at 3.30, Se at 3.56, Se at 3.56 Å. The tries that converged had saddles at 3.001 and 4.432 eV.

| Path (Å) | x | y | z | Energy (eV) |
| --- | --- | --- | --- | --- |
| 0.00 | 0.652 | 1.400 | 0.905 | 1.434 |
| 0.86 | 0.637 | 1.364 | 0.910 | 1.825 |
| 1.70 | 0.625 | 1.334 | 0.916 | 2.422 |
| 2.53 | 0.582 | 1.249 | 0.918 | 3.001 |
| 3.79 | 0.565 | 1.119 | 0.915 | 2.449 |
| 5.04 | 0.437 | 0.977 | 0.916 | 1.694 |
| 6.28 | 0.405 | 0.907 | 0.912 | 1.141 |
| 7.52 | 0.407 | 0.912 | 0.911 | 1.364 |
| 8.73 | 0.410 | 0.909 | 0.912 | 0.391 |

Hop 26 takes the ion from the site of atom 22 in cell [−1 0 0] to that of atom 20. At the highest image its neighbours are Ti at 2.36, Ti at 2.57, Se at 3.05, Si at 3.07, Se at 3.14, Se at 3.37 Å. The tries that converged had saddles at 2.231 and 2.231 eV.

| Path (Å) | x | y | z | Energy (eV) |
| --- | --- | --- | --- | --- |
| 0.00 | -0.168 | 0.641 | 0.009 | 0.913 |
| 0.60 | -0.152 | 0.645 | 0.012 | 0.975 |
| 1.20 | -0.121 | 0.643 | 0.023 | 1.679 |
| 1.80 | -0.078 | 0.650 | 0.038 | 2.231 |
| 2.59 | 0.020 | 0.707 | 0.056 | 2.152 |
| 3.37 | 0.131 | 0.767 | 0.072 | 1.856 |
| 4.15 | 0.286 | 0.796 | 0.085 | 1.405 |
| 4.92 | 0.423 | 0.830 | 0.094 | 0.915 |
| 5.70 | 0.448 | 0.840 | 0.096 | 0.835 |

Hop 27 takes the ion from the site of atom 30 in cell [−1 0 0] to that of atom 28. At the highest image its neighbours are Ti at 2.32, Ti at 2.58, Se at 3.03, Se at 3.08, Si at 3.40, Se at 3.44 Å. The tries that converged had saddles at 2.366 and 2.369 eV.

| Path (Å) | x | y | z | Energy (eV) |
| --- | --- | --- | --- | --- |
| 0.00 | -0.558 | 0.291 | 0.603 | 1.295 |
| 0.79 | -0.522 | 0.297 | 0.609 | 1.487 |
| 1.58 | -0.503 | 0.298 | 0.627 | 2.203 |
| 2.37 | -0.394 | 0.337 | 0.646 | 2.366 |
| 2.97 | -0.316 | 0.381 | 0.658 | 2.244 |
| 3.57 | -0.214 | 0.422 | 0.671 | 1.954 |
| 4.17 | -0.096 | 0.447 | 0.680 | 1.518 |
| 4.78 | 0.027 | 0.479 | 0.688 | 1.056 |
| 5.39 | 0.084 | 0.496 | 0.693 | 0.950 |

Hop 28 takes the ion from the site of atom 26 in cell [1 1 0] to that of atom 25. At the highest image its neighbours are Se at 2.36, Si at 2.79, Ti at 3.05, Se at 3.20, Se at 3.30, Si at 3.34 Å. The tries that converged had saddles at 3.788 and 3.801 eV.

| Path (Å) | x | y | z | Energy (eV) |
| --- | --- | --- | --- | --- |
| 0.00 | 1.012 | 1.220 | 0.805 | 0.841 |
| 0.54 | 0.988 | 1.209 | 0.803 | 0.882 |
| 1.07 | 0.933 | 1.175 | 0.795 | 1.399 |
| 1.60 | 0.849 | 1.127 | 0.786 | 2.934 |
| 2.12 | 0.784 | 1.071 | 0.779 | 3.788 |
| 3.26 | 0.700 | 0.932 | 0.784 | 3.118 |
| 4.40 | 0.605 | 0.862 | 0.788 | 3.136 |
| 5.56 | 0.666 | 0.763 | 0.794 | 1.956 |
| 6.73 | 0.758 | 0.723 | 0.795 | 1.253 |

Hop 29 takes the ion from the site of atom 29 in cell [0 −1 0] to that of atom 27. At the highest image its neighbours are Ti at 2.42, Ti at 2.55, Se at 3.14, Ti at 3.17, Se at 3.29, Se at 3.33 Å. The tries that converged had saddles at 1.921 and 1.919 eV.

| Path (Å) | x | y | z | Energy (eV) |
| --- | --- | --- | --- | --- |
| 0.00 | 0.722 | -0.173 | 0.613 | 0.220 |
| 0.65 | 0.694 | -0.162 | 0.622 | 0.351 |
| 1.30 | 0.609 | -0.133 | 0.635 | 1.155 |
| 1.95 | 0.506 | -0.113 | 0.648 | 1.789 |
| 2.62 | 0.407 | -0.094 | 0.663 | 1.855 |
| 3.30 | 0.383 | -0.052 | 0.679 | 1.919 |
| 3.75 | 0.385 | -0.025 | 0.689 | 1.837 |
| 4.19 | 0.381 | -0.005 | 0.698 | 1.685 |
| 4.64 | 0.371 | 0.012 | 0.705 | 1.635 |

Hop 30 takes the ion from the site of atom 27 in cell [1 1 0] to that of atom 25. At the highest image its neighbours are Se at 2.42, Ti at 2.57, Se at 3.30, Ti at 3.33, Se at 3.36, Se at 3.39 Å. The tries that converged had saddles at 1.759 and 1.764 eV.

| Path (Å) | x | y | z | Energy (eV) |
| --- | --- | --- | --- | --- |
| 0.00 | 1.358 | 1.021 | 0.708 | 1.061 |
| 1.07 | 1.341 | 1.007 | 0.711 | 0.858 |
| 2.14 | 1.308 | 0.955 | 0.729 | 1.007 |
| 3.21 | 1.319 | 0.873 | 0.753 | 1.318 |
| 4.27 | 1.301 | 0.874 | 0.756 | 1.448 |
| 5.32 | 1.167 | 0.836 | 0.768 | 1.759 |
| 6.13 | 1.036 | 0.766 | 0.782 | 1.285 |
| 6.95 | 0.850 | 0.731 | 0.788 | 0.393 |
| 7.77 | 0.746 | 0.720 | 0.792 | 0.221 |

Hop 31 takes the ion from the site of atom 30 in cell [0 0 0] to that of atom 14. At the highest image its neighbours are Si at 2.19, Si at 2.66, O at 3.22, Se at 3.44, Se at 3.55, Se at 3.55 Å. The tries that converged had saddles at 2.622 and 3.360 eV.

| Path (Å) | x | y | z | Energy (eV) |
| --- | --- | --- | --- | --- |
| 0.00 | 0.435 | 0.285 | 0.584 | 0.584 |
| 0.89 | 0.387 | 0.207 | 0.569 | 1.157 |
| 1.78 | 0.338 | 0.126 | 0.551 | 1.651 |
| 2.66 | 0.300 | 0.074 | 0.526 | 2.067 |
| 3.54 | 0.291 | 0.083 | 0.501 | 2.622 |
| 4.16 | 0.303 | 0.115 | 0.492 | 2.392 |
| 4.78 | 0.306 | 0.124 | 0.488 | 2.393 |
| 5.40 | 0.312 | 0.136 | 0.489 | 1.248 |
| 6.02 | 0.319 | 0.140 | 0.497 | 0.945 |

Hop 32 takes the ion from the site of atom 28 in cell [1 0 0] to that of atom 25. At the highest image its neighbours are Si at 2.28, Ti at 2.45, Ti at 3.13, Se at 3.20, Se at 3.33, Se at 3.34 Å. The tries that converged had saddles at 2.136 and 2.138 eV.

| Path (Å) | x | y | z | Energy (eV) |
| --- | --- | --- | --- | --- |
| 0.00 | 1.081 | 0.506 | 0.698 | 1.060 |
| 1.19 | 1.097 | 0.488 | 0.699 | 0.838 |
| 2.36 | 1.054 | 0.500 | 0.703 | 1.068 |
| 3.53 | 0.977 | 0.535 | 0.723 | 1.925 |
| 4.68 | 0.930 | 0.584 | 0.747 | 2.136 |
| 5.33 | 0.911 | 0.630 | 0.762 | 1.978 |
| 5.99 | 0.870 | 0.674 | 0.775 | 1.655 |
| 6.65 | 0.810 | 0.708 | 0.787 | 1.382 |
| 7.32 | 0.759 | 0.727 | 0.794 | 1.295 |

Hop 33 takes the ion from the site of atom 26 in cell [0 0 0] to that of atom 24. At the highest image its neighbours are Si at 2.28, Si at 2.59, Si at 2.62, Se at 3.15, Se at 3.54, Se at 3.71 Å. The tries that converged had saddles at 2.480 and 2.487 eV.

| Path (Å) | x | y | z | Energy (eV) |
| --- | --- | --- | --- | --- |
| 0.00 | 0.074 | 0.249 | 0.814 | 0.389 |
| 0.96 | 0.076 | 0.253 | 0.822 | 0.490 |
| 1.92 | 0.116 | 0.269 | 0.842 | 1.021 |
| 2.88 | 0.185 | 0.324 | 0.865 | 1.932 |
| 3.85 | 0.312 | 0.397 | 0.877 | 2.480 |
| 4.95 | 0.505 | 0.406 | 0.897 | 1.767 |
| 6.04 | 0.565 | 0.401 | 0.904 | 1.754 |
| 7.13 | 0.609 | 0.401 | 0.904 | 1.789 |
| 8.23 | 0.644 | 0.406 | 0.902 | 1.252 |

Hop 34 takes the ion from the site of atom 21 in cell [1 0 0] to that of atom 19. At the highest image its neighbours are Ti at 2.41, Ti at 2.51, Se at 3.17, Se at 3.24, Ti at 3.31, Se at 3.32 Å. The tries that converged had saddles at 1.615 and 1.615 eV.

| Path (Å) | x | y | z | Energy (eV) |
| --- | --- | --- | --- | --- |
| 0.00 | 1.091 | 0.157 | 0.015 | 0.001 |
| 0.58 | 1.066 | 0.165 | 0.023 | 0.154 |
| 1.16 | 0.990 | 0.195 | 0.033 | 0.818 |
| 1.74 | 0.901 | 0.216 | 0.044 | 1.340 |
| 2.32 | 0.808 | 0.227 | 0.057 | 1.445 |
| 2.89 | 0.758 | 0.247 | 0.069 | 1.489 |
| 3.44 | 0.756 | 0.285 | 0.082 | 1.615 |
| 4.05 | 0.758 | 0.322 | 0.095 | 1.476 |
| 4.67 | 0.746 | 0.351 | 0.107 | 1.395 |

Hop 35 takes the ion from the site of atom 27 in cell [0 0 0] to that of atom 26. At the highest image its neighbours are Si at 2.36, Ti at 2.64, Se at 3.12, Se at 3.24, Se at 3.25, Se at 3.30 Å.

| Path (Å) | x | y | z | Energy (eV) |
| --- | --- | --- | --- | --- |
| 0.00 | 0.362 | 0.021 | 0.707 | 1.261 |
| 2.07 | 0.369 | 0.032 | 0.709 | 1.366 |
| 4.17 | 0.369 | 0.029 | 0.708 | 1.095 |
| 6.25 | 0.362 | 0.038 | 0.716 | 1.260 |
| 8.34 | 0.174 | 0.153 | 0.757 | 2.563 |
| 9.48 | 0.072 | 0.195 | 0.776 | 1.868 |
| 10.61 | -0.008 | 0.231 | 0.789 | 1.396 |
| 11.76 | 0.001 | 0.227 | 0.800 | 0.288 |
| 12.90 | 0.016 | 0.224 | 0.804 | 0.221 |

Hop 36 takes the ion from the site of atom 16 in cell [0 0 0] to that of atom 15. At the highest image its neighbours are Si at 2.48, Si at 2.51, O at 3.24, Se at 3.26, Se at 3.27, Si at 3.32 Å.

| Path (Å) | x | y | z | Energy (eV) |
| --- | --- | --- | --- | --- |
| 0.00 | 0.555 | 0.787 | 0.312 | 1.649 |
| 0.85 | 0.564 | 0.763 | 0.320 | 1.732 |
| 1.69 | 0.582 | 0.733 | 0.333 | 2.136 |
| 2.53 | 0.668 | 0.676 | 0.348 | 3.841 |
| 3.37 | 0.776 | 0.600 | 0.359 | 5.660 |
| 4.18 | 0.844 | 0.525 | 0.372 | 3.744 |
| 5.00 | 0.885 | 0.481 | 0.383 | 2.343 |
| 5.81 | 0.893 | 0.456 | 0.388 | 1.944 |
| 6.62 | 0.905 | 0.435 | 0.389 | 1.851 |

Hop 38 takes the ion from the site of atom 30 in cell [−1 0 0] to that of atom 13. At the highest image its neighbours are Si at 2.16, Ti at 2.59, Si at 2.73, Se at 3.13, Se at 3.48, Se at 3.57 Å.

| Path (Å) | x | y | z | Energy (eV) |
| --- | --- | --- | --- | --- |
| 0.00 | -0.535 | 0.296 | 0.604 | 1.393 |
| 0.93 | -0.533 | 0.282 | 0.602 | 1.737 |
| 1.85 | -0.461 | 0.275 | 0.593 | 2.554 |
| 2.79 | -0.324 | 0.294 | 0.574 | 3.454 |
| 3.72 | -0.207 | 0.365 | 0.556 | 2.973 |
| 4.67 | -0.122 | 0.462 | 0.537 | 2.172 |
| 5.62 | -0.043 | 0.530 | 0.524 | 1.442 |
| 6.56 | 0.017 | 0.579 | 0.517 | 1.027 |
| 7.49 | 0.064 | 0.607 | 0.512 | 0.946 |

Hop 39 takes the ion from the site of atom 28 in cell [0 −1 0] to that of atom 27. At the highest image its neighbours are Ti at 2.40, Ti at 2.40, Ti at 3.07, Se at 3.19, Se at 3.19, Se at 3.60 Å. The tries that converged had saddles at 1.700 and 1.699 eV.

| Path (Å) | x | y | z | Energy (eV) |
| --- | --- | --- | --- | --- |
| 0.00 | 0.103 | -0.494 | 0.700 | 0.218 |
| 0.57 | 0.122 | -0.456 | 0.700 | 0.302 |
| 1.14 | 0.153 | -0.393 | 0.700 | 0.767 |
| 1.73 | 0.186 | -0.324 | 0.695 | 1.322 |
| 2.33 | 0.222 | -0.245 | 0.689 | 1.548 |
| 2.93 | 0.258 | -0.168 | 0.684 | 1.633 |
| 3.52 | 0.295 | -0.100 | 0.691 | 1.699 |
| 4.24 | 0.329 | -0.044 | 0.701 | 1.470 |
| 4.94 | 0.351 | -0.002 | 0.706 | 1.296 |

Hop 41 takes the ion from the site of atom 29 in cell [0 0 0] to that of atom 13. At the highest image its neighbours are Si at 2.27, Ti at 2.52, Se at 3.15, Se at 3.39, Se at 3.43, Se at 3.47 Å. The tries that converged had saddles at 2.648 and 2.643 eV.

| Path (Å) | x | y | z | Energy (eV) |
| --- | --- | --- | --- | --- |
| 0.00 | 0.694 | 0.815 | 0.610 | 1.393 |
| 0.63 | 0.669 | 0.801 | 0.600 | 1.562 |
| 1.26 | 0.630 | 0.780 | 0.584 | 2.076 |
| 1.91 | 0.581 | 0.750 | 0.569 | 2.420 |
| 2.58 | 0.516 | 0.727 | 0.555 | 2.515 |
| 3.24 | 0.412 | 0.715 | 0.539 | 2.643 |
| 4.13 | 0.287 | 0.692 | 0.519 | 2.534 |
| 5.04 | 0.122 | 0.627 | 0.517 | 1.923 |
| 5.94 | 0.049 | 0.598 | 0.515 | 1.636 |

Hop 43 takes the ion from the site of atom 14 in cell [0 1 0] to that of atom 13. At the highest image its neighbours are Se at 3.05, Si at 3.05, Se at 3.30, Ti at 3.52, Se at 3.58, Si at 3.66 Å. The tries that converged had saddles at 4.998 and 4.881 eV.

| Path (Å) | x | y | z | Energy (eV) |
| --- | --- | --- | --- | --- |
| 0.00 | 0.300 | 1.115 | 0.485 | 1.393 |
| 0.71 | 0.293 | 1.086 | 0.488 | 1.536 |
| 1.41 | 0.280 | 1.029 | 0.497 | 2.802 |
| 2.12 | 0.266 | 0.971 | 0.510 | 4.242 |
| 2.82 | 0.250 | 0.888 | 0.518 | 4.881 |
| 3.59 | 0.245 | 0.798 | 0.525 | 4.084 |
| 4.35 | 0.159 | 0.712 | 0.522 | 2.530 |
| 5.11 | 0.079 | 0.637 | 0.515 | 0.779 |
| 5.88 | 0.053 | 0.598 | 0.512 | 0.584 |

Hop 44 takes the ion from the site of atom 25 in cell [0 0 0] to that of atom 24. At the highest image its neighbours are Si at 2.16, Si at 2.30, Se at 3.26, Se at 3.37, Se at 3.42, Si at 3.47 Å.

| Path (Å) | x | y | z | Energy (eV) |
| --- | --- | --- | --- | --- |
| 0.00 | 0.770 | 0.745 | 0.795 | 0.394 |
| 0.86 | 0.760 | 0.724 | 0.796 | 0.741 |
| 1.72 | 0.754 | 0.697 | 0.811 | 1.274 |
| 2.58 | 0.756 | 0.677 | 0.834 | 1.099 |
| 3.45 | 0.676 | 0.642 | 0.847 | 1.039 |
| 4.32 | 0.576 | 0.579 | 0.863 | 1.260 |
| 5.19 | 0.527 | 0.500 | 0.883 | 1.494 |
| 6.00 | 0.576 | 0.451 | 0.895 | 1.308 |
| 6.80 | 0.659 | 0.413 | 0.903 | 1.062 |

Hop 45 takes the ion from the site of atom 20 in cell [0 −1 0] to that of atom 19. At the highest image its neighbours are Ti at 2.39, Ti at 2.39, Ti at 3.04, Se at 3.20, Se at 3.20, Se at 3.63 Å. The tries that converged had saddles at 1.383 and 1.383 eV.

| Path (Å) | x | y | z | Energy (eV) |
| --- | --- | --- | --- | --- |
| 0.00 | 0.474 | -0.158 | 0.104 | 0.001 |
| 0.65 | 0.496 | -0.108 | 0.101 | 0.144 |
| 1.31 | 0.532 | -0.032 | 0.096 | 0.712 |
| 1.99 | 0.573 | 0.057 | 0.091 | 1.148 |
| 2.69 | 0.618 | 0.150 | 0.086 | 1.254 |
| 3.39 | 0.657 | 0.221 | 0.093 | 1.383 |
| 3.95 | 0.684 | 0.266 | 0.102 | 1.223 |
| 4.52 | 0.707 | 0.308 | 0.106 | 1.002 |
| 5.10 | 0.727 | 0.343 | 0.108 | 0.916 |

Hop 46 takes the ion from the site of atom 15 in cell [−1 0 0] to that of atom 13. At the highest image its neighbours are Si at 2.38, Si at 2.46, Si at 2.70, Si at 3.20, Se at 3.39, O at 3.64 Å.

| Path (Å) | x | y | z | Energy (eV) |
| --- | --- | --- | --- | --- |
| 0.00 | -0.079 | 0.445 | 0.396 | 1.395 |
| 0.80 | -0.043 | 0.461 | 0.409 | 1.544 |
| 1.62 | 0.014 | 0.464 | 0.426 | 2.496 |
| 2.45 | 0.122 | 0.481 | 0.444 | 3.039 |
| 3.29 | 0.123 | 0.485 | 0.453 | 3.466 |
| 4.12 | 0.092 | 0.484 | 0.463 | 3.684 |
| 5.04 | 0.078 | 0.533 | 0.482 | 2.664 |
| 5.96 | 0.066 | 0.573 | 0.497 | 1.754 |
| 6.87 | 0.047 | 0.589 | 0.506 | 1.649 |

Hop 47 takes the ion from the site of atom 29 in cell [0 0 0] to that of atom 28. At the highest image its neighbours are Ti at 2.32, Ti at 2.47, Ti at 2.63, Se at 3.00, Se at 3.23, Ti at 3.31 Å. The tries that converged had saddles at 2.551 and 2.551 eV.

| Path (Å) | x | y | z | Energy (eV) |
| --- | --- | --- | --- | --- |
| 0.00 | 0.705 | 0.817 | 0.613 | 1.295 |
| 0.61 | 0.681 | 0.802 | 0.617 | 1.320 |
| 1.21 | 0.637 | 0.772 | 0.625 | 1.519 |
| 1.80 | 0.574 | 0.728 | 0.637 | 1.953 |
| 2.39 | 0.508 | 0.675 | 0.651 | 2.407 |
| 2.98 | 0.430 | 0.619 | 0.664 | 2.551 |
| 3.84 | 0.274 | 0.570 | 0.681 | 2.245 |
| 4.71 | 0.162 | 0.527 | 0.693 | 1.734 |
| 5.57 | 0.123 | 0.507 | 0.697 | 1.635 |

Hop 48 takes the ion from the site of atom 19 in cell [0 0 0] to that of atom 18. At the highest image its neighbours are Ti at 2.39, Ti at 2.45, Se at 3.33, Se at 3.44, Se at 3.52, Se at 3.54 Å. The tries that converged had saddles at 0.963, 0.963 and 0.966 eV.

| Path (Å) | x | y | z | Energy (eV) |
| --- | --- | --- | --- | --- |
| 0.00 | 0.727 | 0.366 | 0.109 | 0.963 |
| 0.93 | 0.704 | 0.360 | 0.109 | 0.547 |
| 1.86 | 0.651 | 0.343 | 0.120 | 0.712 |
| 2.82 | 0.566 | 0.311 | 0.141 | 0.761 |
| 3.80 | 0.517 | 0.274 | 0.145 | 0.505 |
| 4.79 | 0.450 | 0.191 | 0.157 | 0.616 |
| 5.77 | 0.343 | 0.111 | 0.172 | 0.525 |
| 6.73 | 0.204 | 0.046 | 0.185 | 0.140 |
| 7.69 | 0.118 | 0.010 | 0.193 | 0.002 |

Hop 49 takes the ion from the site of atom 17 in cell [−1 0 0] to that of atom 16. At the highest image its neighbours are Si at 2.33, Si at 2.77, Se at 3.12, Si at 3.14, O at 3.17, Se at 3.38 Å. The tries that converged had saddles at 5.055 and 4.706 eV.

| Path (Å) | x | y | z | Energy (eV) |
| --- | --- | --- | --- | --- |
| 0.00 | -0.144 | 0.475 | 0.228 | 1.851 |
| 1.63 | -0.151 | 0.484 | 0.235 | 2.163 |
| 3.25 | 0.052 | 0.565 | 0.244 | 3.979 |
| 4.87 | 0.350 | 0.650 | 0.276 | 4.706 |
| 5.57 | 0.424 | 0.714 | 0.288 | 3.919 |
| 6.28 | 0.484 | 0.754 | 0.299 | 2.078 |
| 6.99 | 0.504 | 0.767 | 0.306 | 1.168 |
| 7.70 | 0.515 | 0.777 | 0.310 | 0.853 |
| 8.42 | 0.535 | 0.789 | 0.312 | 0.825 |

A hop's forward barrier is its saddle less its start, and its backward one the saddle less its end. The last column is the furthest that any other atom ends from where it began, which is large when the hop rearranges its surroundings.

| Hop | Length (Å) | Start (eV) | Saddle (eV) | End (eV) | Forward (eV) | Back (eV) | Steps | Others move (Å) |
| --- | --- | --- | --- | --- | --- | --- | --- | --- |
| 1 | 3.32 | did not converge |  |  |  |  |  |  |
| 2 | 3.37 | 0.963 | 2.501 | 0.914 | 1.538 | 1.588 | 154 | 0.56 |
| 3 | 3.43 | did not converge |  |  |  |  |  |  |
| 4 | 3.44 | 0.836 | 1.890 | 0.389 | 1.055 | 1.501 | 157 | 1.08 |
| 5 | 3.44 | did not converge |  |  |  |  |  |  |
| 6 | 3.49 | 0.840 | 1.575 | 0.000 | 0.734 | 1.575 | 176 | 1.32 |
| 7 | 3.52 | 1.649 | 4.196 | 1.674 | 2.547 | 2.522 | 125 | 0.79 |
| 8 | 3.52 | 0.000 | 0.932 | 0.000 | 0.932 | 0.932 | 41 | 0.56 |
| 9 | 3.52 | did not converge |  |  |  |  |  |  |
| 10 | 3.52 | 1.297 | 1.870 | 1.295 | 0.573 | 0.574 | 122 | 0.49 |
| 11 | 3.52 | 1.392 | 3.574 | 1.402 | 2.181 | 2.172 | 65 | 0.74 |
| 12 | 3.52 | did not converge |  |  |  |  |  |  |
| 13 | 3.52 | did not converge |  |  |  |  |  |  |
| 14 | 3.52 | did not converge |  |  |  |  |  |  |
| 15 | 3.52 | 0.964 | 0.965 | 0.965 | 0.001 | 0.000 | 115 | 0.33 |
| 16 | 3.52 | 0.914 | 1.888 | 0.915 | 0.973 | 0.972 | 65 | 0.63 |
| 17 | 3.52 | 1.395 | 2.798 | 1.395 | 1.404 | 1.403 | 104 | 0.63 |
| 18 | 3.52 | did not converge |  |  |  |  |  |  |
| 19 | 3.52 | 1.434 | 3.862 | 1.432 | 2.428 | 2.430 | 78 | 0.74 |
| 20 | 3.52 | did not converge |  |  |  |  |  |  |
| 21 | 3.52 | 1.276 | 2.068 | 1.255 | 0.792 | 0.813 | 171 | 0.73 |
| 22 | 3.52 | 0.221 | 1.195 | 0.194 | 0.974 | 1.000 | 65 | 0.61 |
| 23 | 3.52 | 1.634 | 3.331 | 1.635 | 1.697 | 1.696 | 51 | 0.68 |
| 24 | 3.52 | 0.945 | 3.089 | 0.945 | 2.144 | 2.144 | 63 | 0.52 |
| 25 | 3.52 | 1.434 | 3.001 | 0.391 | 1.567 | 2.610 | 192 | 0.54 |
| 26 | 3.55 | 0.913 | 2.231 | 0.835 | 1.317 | 1.395 | 125 | 0.57 |
| 27 | 3.58 | 1.295 | 2.366 | 0.950 | 1.070 | 1.416 | 100 | 0.52 |
| 28 | 3.59 | 0.841 | 3.788 | 1.253 | 2.948 | 2.535 | 197 | 0.71 |
| 29 | 3.59 | 0.220 | 1.919 | 1.635 | 1.700 | 0.285 | 76 | 0.61 |
| 30 | 3.60 | 1.061 | 1.759 | 0.221 | 0.699 | 1.538 | 161 | 0.62 |
| 31 | 3.61 | 0.584 | 2.622 | 0.945 | 2.038 | 1.677 | 109 | 1.07 |
| 32 | 3.63 | 1.060 | 2.136 | 1.295 | 1.076 | 0.841 | 168 | 0.46 |
| 33 | 3.63 | 0.389 | 2.480 | 1.252 | 2.091 | 1.228 | 236 | 0.66 |
| 34 | 3.64 | 0.001 | 1.615 | 1.395 | 1.614 | 0.220 | 52 | 0.46 |
| 35 | 3.65 | 1.261 | 2.563 | 0.221 | 1.301 | 2.342 | 388 | 0.49 |
| 36 | 3.65 | 1.649 | 5.660 | 1.851 | 4.011 | 3.809 | 110 | 0.43 |
| 37 | 3.66 | did not converge |  |  |  |  |  |  |
| 38 | 3.66 | 1.393 | 3.454 | 0.946 | 2.061 | 2.508 | 122 | 0.60 |
| 39 | 3.68 | 0.218 | 1.699 | 1.296 | 1.481 | 0.403 | 82 | 0.52 |
| 40 | 3.70 | did not converge |  |  |  |  |  |  |
| 41 | 3.70 | 1.393 | 2.643 | 1.636 | 1.249 | 1.007 | 98 | 0.45 |
| 42 | 3.70 | did not converge |  |  |  |  |  |  |
| 43 | 3.71 | 1.393 | 4.881 | 0.584 | 3.488 | 4.297 | 71 | 0.60 |
| 44 | 3.71 | 0.394 | 1.494 | 1.062 | 1.101 | 0.433 | 166 | 0.57 |
| 45 | 3.71 | 0.001 | 1.383 | 0.916 | 1.382 | 0.467 | 77 | 0.62 |
| 46 | 3.73 | 1.395 | 3.684 | 1.649 | 2.289 | 2.035 | 153 | 0.40 |
| 47 | 3.74 | 1.295 | 2.551 | 1.635 | 1.255 | 0.915 | 168 | 0.52 |
| 48 | 3.74 | 0.963 | 0.963 | 0.002 | 0.000 | 0.961 | 154 | 0.60 |
| 49 | 3.76 | 1.851 | 4.706 | 0.825 | 2.855 | 3.881 | 246 | 1.35 |

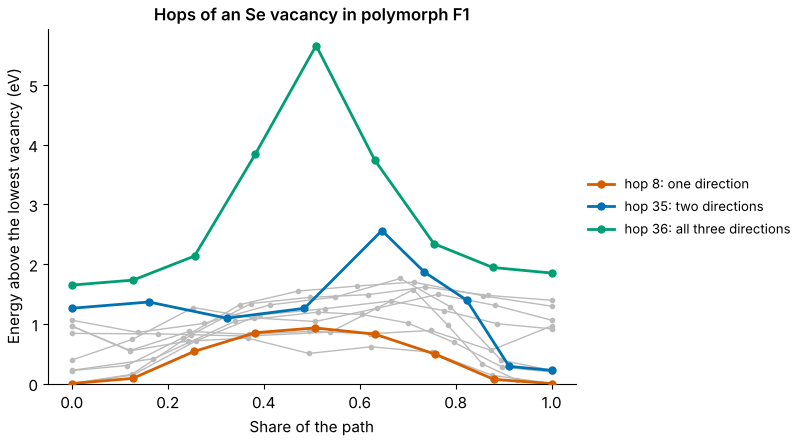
The energy along the ten lowest hops of an Se vacancy in polymorph F1, and 2 more that open a way across, with a point for each image of the band. The coloured ones are those that first open a way across the crystal.

The ends also give a vacancy's energy on each kind of site. Where the lowest and highest differ, the vacancy can relax in more than one way.

| Atoms | Lowest end (eV) | Highest end (eV) |
| --- | --- | --- |
| 19 | 0.000 | 0.002 |
| 27 | 0.194 | 0.221 |
| 24 | 0.389 | 0.394 |
| 14 | 0.584 | 0.584 |
| 17 | 0.825 | 0.840 |
| 22 | 0.835 | 0.836 |
| 25 | 0.841 | 1.062 |
| 20 | 0.913 | 0.916 |
| 30 | 0.945 | 0.950 |
| 18 | 0.963 | 0.965 |
| 26 | 1.252 | 1.276 |
| 28 | 1.295 | 1.297 |
| 13 | 1.392 | 1.402 |
| 21 | 1.395 | 1.395 |
| 23 | 1.432 | 1.434 |
| 29 | 1.634 | 1.636 |
| 15 | 1.649 | 1.674 |
| 16 | 1.851 | 1.851 |

An easy hop may only rattle a vacancy between two sites. So the hops and their copies under the symmetry were added in order of their saddles, until they joined a site to its own image in another cell. That saddle, measured from the lowest vacancy, is the barrier to crossing the crystal.

| Crosses | Barrier (eV) | Set by hop |
| --- | --- | --- |
| along [1 0 0] | 0.932 | 8 |
| within the (0 0 1) planes | 2.563 | 35 |
| in all three directions | 5.660 | 36 |

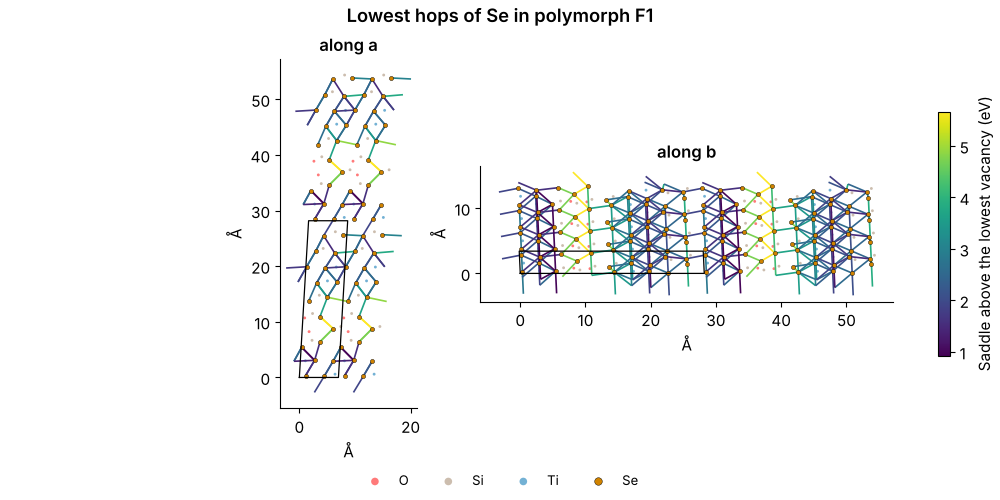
The Se sites of polymorph F1 (outlined) and the hops between them whose saddles lie at most 5.66 eV above the lowest vacancy, drawn as straight lines and coloured by that height. They cross the crystal in all three directions. The black outline is the smallest cell (a, b, c = 3.52, 7.24, 28.28 Å; α, β, γ = 86°, 94°, 104°), whose axes needn't be the conventional cell's. Hops that overlap in projection may lie at different depths.

A vacancy's strain and charge reach its images, so the limiting hops were found again in 6×3×1 cells (540 sites, 20.5 Å wide). The largest of the changes in a hop's forward barrier, its backward barrier and its saddle's height above the band's lowest point is taken as the error, or 0.01 eV if it's less.

| Hop | The band's energies in the larger box (eV) | Forward and back there (eV) | In the first box (eV) |
| --- | --- | --- | --- |
| 8 | 0.000, 0.044, 0.453, 0.773, 0.864, 0.769, 0.441, 0.040, 0.000 | 0.864, 0.863 | 0.932, 0.932 |
| 35 | 0.000, 0.247, 0.046, 1.425, 0.841, 0.483, 0.101, -0.881, -0.962 | 1.425, 2.387 | 1.301, 2.342 |

An Se vacancy crosses the crystal along [1 0 0] over 0.93 ± 0.07 eV, within the (0 0 1) planes over 2.56 ± 0.12 eV and in all three directions over 5.66 eV. The error is the change in the limiting hop's own barrier in a larger box,
  though a way in more directions may need an earlier row's hop too, and share its error. It leaves out any change in that hop's height above the lowest vacancy, and the potential's own error. Of the 49 bands, 12 did not converge and are left out, so an easier way may exist.

With no vacancies put in, no diffusion of Se through the framework was resolved in 40 ps at up to 1525 K.

No run with vacancies was made.

Further known sources of error: forms, sites, paths or phases that the search missed.
